# Powder patterns and thermal motion: Sr6Eu3Mn2CoCl24, polymorph S943

DFT here is VASP in r²SCAN+rVV10.

The nominal charges in Sr6Eu3Mn2CoCl24 are Sr +2, Eu +2, Mn +2, Co +2 and Cl -1.

The phonons here are calculated in the learned interatomic potential that was used for the structure search.

A powder pattern is how a laboratory would recognise the phase. The lines' places follow from the cell by Bragg's law, λ = 2d sin θ, and their strengths from the structure factor F = Σ f·exp(−2π² g·U·g)·exp(2πi g·r), summed over the atoms. Here g is the reciprocal vector of length 1/d, r an atom's place, U its tensor of mean square displacements, and f its scattering strength. For X-rays f starts at the atomic number and falls with sin θ/λ, and for neutrons it's a fixed length, which doesn't grow with the atomic number. Both come from standard tables for neutral, natural atoms. The wavelength is set to λ = 1.5406 Å (copper Kα₁) throughout.

Polymorph S943's values are those of ordering S943 (P1, 36 atoms) alone. It stands for 100% of the weight at 300 K, which is its own and that of any other orderings that weren't calculated and are assigned to it. It is periodic, so disorder among the sites isn't included.

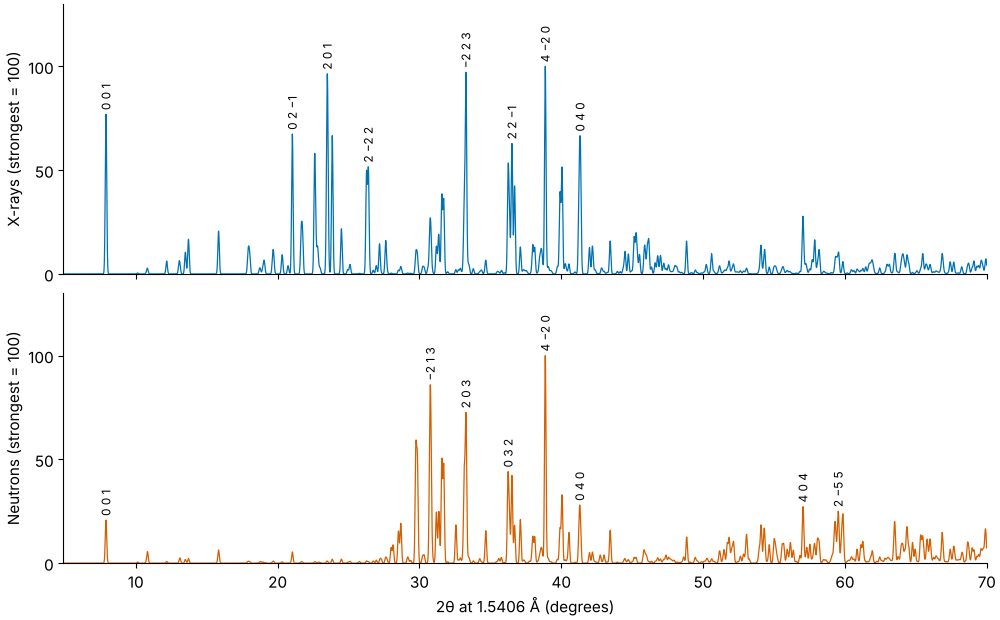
The calculated powder pattern of S943, for X-rays (top) and neutrons (bottom). Lines are given a full width of 0.12°, and some strong peaks are labelled, in the conventional cell of S943, by the reflection that adds the most at their top.

## Polymorph S943

DFT's static cell, in P1, has a = 9.173, b = 9.870 and c = 11.164 Å, with α = 95.5°, β = 90.3° and γ = 117.4°. The thermal strain comes from the learned potential's phonons in twelve strained cells. To first order it is the elastic compliance times Σ E·γ/V, where E is a mode's energy with its zero-point part, γ its Grüneisen tensor and V the volume. At 300 K that gives 0.96%, 0.34% and 0.72% along a, b and c. The cell then has a = 9.260, b = 9.904 and c = 11.245 Å, with α = 95.3°, β = 90.2° and γ = 117.6°, which is 2.0% larger in volume. The fractional coordinates are left as DFT's.

### Thermal motion

An atom of mass m has U = Σ E·e·e*/(m·ω²), averaged over the mesh's wave vectors and summed over the branches, where E is a mode's energy with its zero-point part and e the atom's part of its eigenvector. These come from the learned potential's harmonic phonons, on a mesh of 8×8×6. A finite mesh misses a little of the longest waves' motion. At 300 K the distinct sites have the following, in Å², with B = 8π²U for the mean.

| Element and Wyckoff letter | x | y | z | Least U | Middle | Greatest | Mean U | B |
| --- | --- | --- | --- | --- | --- | --- | --- | --- |
| Cl a | 0.6982 | 0.1731 | 0.1904 | 0.0149 | 0.0229 | 0.0342 | 0.0240 | 1.90 |
| Cl a | 0.6138 | 0.5011 | 0.1581 | 0.0140 | 0.0237 | 0.0257 | 0.0212 | 1.67 |
| Cl a | 0.1205 | 0.4912 | 0.1568 | 0.0146 | 0.0243 | 0.0273 | 0.0221 | 1.74 |
| Cl a | 0.8095 | 0.3968 | 0.9309 | 0.0142 | 0.0193 | 0.0328 | 0.0221 | 1.74 |
| Cl a | 0.5107 | 0.7847 | 0.2587 | 0.0126 | 0.0134 | 0.0159 | 0.0140 | 1.10 |
| Cl a | 0.6871 | 0.7009 | 0.4827 | 0.0161 | 0.0191 | 0.0276 | 0.0209 | 1.65 |
| Cl a | 0.8271 | 0.9038 | 0.0838 | 0.0142 | 0.0161 | 0.0218 | 0.0174 | 1.37 |
| Cl a | 0.0055 | 0.7709 | 0.2668 | 0.0137 | 0.0157 | 0.0183 | 0.0159 | 1.25 |
| Cl a | 0.3076 | 0.3766 | 0.9214 | 0.0153 | 0.0173 | 0.0181 | 0.0169 | 1.34 |
| Cl a | 0.2193 | 0.6612 | 0.8064 | 0.0124 | 0.0214 | 0.0239 | 0.0192 | 1.52 |
| Cl a | 0.6817 | 0.6626 | 0.8085 | 0.0132 | 0.0176 | 0.0257 | 0.0188 | 1.49 |
| Cl a | 0.6365 | 0.0407 | 0.5010 | 0.0149 | 0.0166 | 0.0189 | 0.0168 | 1.33 |
| Cl a | 0.1123 | 0.9990 | 0.8610 | 0.0132 | 0.0246 | 0.0538 | 0.0306 | 2.41 |
| Cl a | 0.3113 | 0.8918 | 0.0787 | 0.0145 | 0.0165 | 0.0172 | 0.0161 | 1.27 |
| Cl a | 0.4785 | 0.2038 | 0.7251 | 0.0146 | 0.0165 | 0.0463 | 0.0258 | 2.04 |
| Cl a | 0.6168 | 0.9939 | 0.8820 | 0.0134 | 0.0164 | 0.0197 | 0.0165 | 1.30 |
| Cl a | 0.1318 | 0.0231 | 0.5142 | 0.0130 | 0.0203 | 0.0348 | 0.0227 | 1.79 |
| Cl a | 0.0152 | 0.3019 | 0.4206 | 0.0139 | 0.0155 | 0.0192 | 0.0162 | 1.28 |
| Cl a | 0.5359 | 0.3090 | 0.4253 | 0.0135 | 0.0172 | 0.0191 | 0.0166 | 1.31 |
| Cl a | 0.2192 | 0.1652 | 0.2027 | 0.0134 | 0.0297 | 0.0452 | 0.0294 | 2.32 |
| Cl a | 0.8915 | 0.5366 | 0.5955 | 0.0105 | 0.0250 | 0.0300 | 0.0218 | 1.73 |
| Cl a | 0.9667 | 0.2303 | 0.7209 | 0.0137 | 0.0152 | 0.0238 | 0.0176 | 1.39 |
| Cl a | 0.2452 | 0.6930 | 0.4763 | 0.0160 | 0.0199 | 0.0209 | 0.0189 | 1.49 |
| Cl a | 0.3470 | 0.4466 | 0.6120 | 0.0130 | 0.0161 | 0.0203 | 0.0165 | 1.30 |
| Mn a | 0.1975 | 0.1811 | 0.7078 | 0.0132 | 0.0165 | 0.0200 | 0.0166 | 1.31 |
| Mn a | 0.6171 | 0.4453 | 0.6452 | 0.0124 | 0.0168 | 0.0587 | 0.0293 | 2.31 |
| Co a | 0.0977 | 0.4679 | 0.6300 | 0.0117 | 0.0153 | 0.0192 | 0.0154 | 1.22 |
| Sr a | 0.9775 | 0.7171 | 0.9833 | 0.0133 | 0.0194 | 0.0321 | 0.0216 | 1.71 |
| Sr a | 0.4722 | 0.7019 | 0.0044 | 0.0110 | 0.0164 | 0.0193 | 0.0156 | 1.23 |
| Sr a | 0.4721 | 0.2005 | 0.9994 | 0.0141 | 0.0162 | 0.0194 | 0.0166 | 1.31 |
| Sr a | 0.9601 | 0.2038 | 0.9884 | 0.0129 | 0.0158 | 0.0231 | 0.0172 | 1.36 |
| Sr a | 0.5152 | 0.8060 | 0.6572 | 0.0114 | 0.0196 | 0.0284 | 0.0198 | 1.56 |
| Sr a | 0.3582 | 0.4744 | 0.3374 | 0.0127 | 0.0134 | 0.0159 | 0.0140 | 1.10 |
| Eu a | 0.8581 | 0.4680 | 0.3287 | 0.0129 | 0.0208 | 0.0223 | 0.0187 | 1.47 |
| Eu a | 0.8541 | 0.9712 | 0.3463 | 0.0129 | 0.0175 | 0.0220 | 0.0175 | 1.38 |
| Eu a | 0.3555 | 0.9751 | 0.3410 | 0.0122 | 0.0141 | 0.0253 | 0.0172 | 1.36 |

| T (K) | Mean U of Cl | Mean U of Mn | Mean U of Co | Mean U of Sr | Mean U of Eu |
| --- | --- | --- | --- | --- | --- |
| 0 | 0.0038 | 0.0030 | 0.0025 | 0.0024 | 0.0019 |
| 100 | 0.0076 | 0.0082 | 0.0057 | 0.0062 | 0.0062 |
| 200 | 0.0136 | 0.0155 | 0.0105 | 0.0118 | 0.0119 |
| 300 | 0.0199 | 0.0229 | 0.0154 | 0.0175 | 0.0178 |
| 400 | 0.0263 | 0.0304 | 0.0204 | 0.0232 | 0.0237 |
| 600 | 0.0393 | 0.0455 | 0.0305 | 0.0347 | 0.0354 |
| 900 | 0.0587 | 0.0681 | 0.0456 | 0.0520 | 0.0531 |

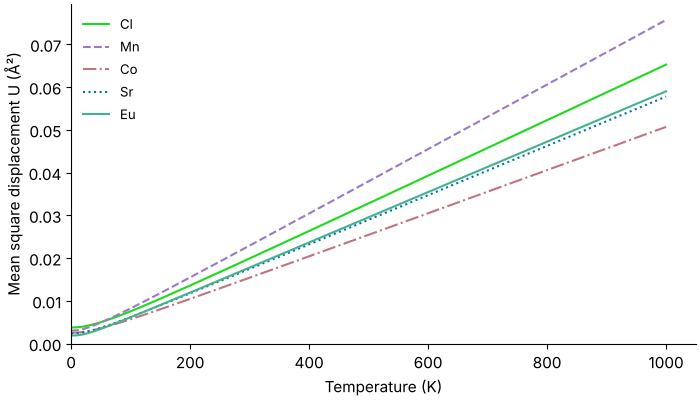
The harmonic mean square displacement along one direction in S943, averaged over directions and over each element's atoms. What remains at 0 K is zero-point motion.

### The strongest X-ray line, worked through

For 4 −2 0, d = 2.3150 Å, so 2θ = 38.87° and sin θ/λ = 0.2160 per Å. Each element's sum is over its atoms in the calculated cell of 36, and holds their phases and thermal factors.

| Element | f (electrons) | Sum, real part | Imaginary part |
| --- | --- | --- | --- |
| Cl | 11.53 | −20.936 | 3.087 |
| Mn | 18.48 | −1.679 | −0.031 |
| Co | 20.53 | −0.917 | 0.265 |
| Sr | 29.31 | −5.421 | 1.065 |
| Eu | 50.78 | −2.782 | 0.341 |

Adding f times each sum gives |F| = 598.1 electrons. The line's strength is |F|² times the number of equivalent reflections, 2, times the Lorentz and polarisation factor (1 + cos²2θ)/(sin²θ·cos θ) = 15.4. Neutrons have the same form without the factor 1 + cos²2θ.

### Lines

From 2θ = 3.1° to 70°, 375 distinct reflections reach 1% of the strongest for X-rays or for neutrons. These are the 150 strongest. Reflections that overlap are listed apart.

| h k l | d (Å) | 2θ (°) | Equivalents | X-ray F (electrons) | X-ray strength (strongest = 100) | Neutron F (fm) | Neutron strength (strongest = 100) |
| --- | --- | --- | --- | --- | --- | --- | --- |
| 0 0 1 | 11.1828 | 7.90 | 2 | 100.7 | 77.1 | 25.0 | 20.8 |
| 1 −1 0 | 8.1640 | 10.83 | 2 | 22.0 | 2.0 | 16.8 | 5.0 |
| 0 1 −1 | 7.2616 | 12.18 | 2 | 44.3 | 6.2 | 7.6 | 0.8 |
| 0 1 1 | 6.5556 | 13.50 | 2 | 63.8 | 10.5 | 12.4 | 1.8 |
| 1 0 1 | 6.4554 | 13.71 | 2 | 49.8 | 6.2 | 2.2 | 0.1 |
| −1 1 1 | 6.4507 | 13.72 | 2 | 65.2 | 10.6 | 14.1 | 2.2 |
| 0 0 2 | 5.5914 | 15.84 | 2 | 105.4 | 20.7 | 27.6 | 6.4 |
| 0 1 −2 | 4.9506 | 17.90 | 2 | 55.8 | 4.5 | 9.3 | 0.6 |
| 1 1 0 | 4.9388 | 17.95 | 2 | 73.9 | 7.9 | 7.3 | 0.3 |
| 1 −2 0 | 4.9167 | 18.03 | 2 | 77.1 | 8.5 | 10.2 | 0.7 |
| 1 −2 1 | 4.6535 | 19.06 | 2 | 68.9 | 6.0 | 1.3 | 0.0 |
| 0 1 2 | 4.4988 | 19.72 | 2 | 80.2 | 7.6 | 11.4 | 0.7 |
| 0 2 0 | 4.3652 | 20.33 | 2 | 76.3 | 6.5 | 3.9 | 0.1 |
| 0 2 −1 | 4.2193 | 21.04 | 2 | 255.2 | 67.6 | 33.7 | 5.4 |
| 2 0 0 | 4.0989 | 21.66 | 2 | 141.0 | 19.4 | 11.3 | 0.6 |
| 2 −2 0 | 4.0820 | 21.75 | 2 | 137.7 | 18.4 | 9.6 | 0.4 |
| 0 2 1 | 3.9289 | 22.61 | 2 | 248.6 | 55.2 | 12.4 | 0.6 |
| 2 0 −1 | 3.9140 | 22.70 | 2 | 117.8 | 12.3 | 7.8 | 0.3 |
| 2 −2 1 | 3.8941 | 22.82 | 2 | 117.1 | 12.0 | 6.9 | 0.2 |
| 2 0 1 | 3.7862 | 23.48 | 2 | 260.1 | 55.9 | 14.9 | 0.9 |
| −2 2 1 | 3.7777 | 23.53 | 2 | 259.0 | 55.1 | 8.2 | 0.3 |
| 0 0 3 | 3.7276 | 23.85 | 2 | 289.1 | 66.8 | 22.5 | 1.9 |
| 0 2 −2 | 3.6308 | 24.50 | 2 | 169.9 | 21.8 | 23.3 | 1.9 |
| 2 0 −2 | 3.3898 | 26.27 | 2 | 270.9 | 47.8 | 18.5 | 1.1 |
| 2 −2 2 | 3.3734 | 26.40 | 2 | 277.3 | 49.6 | 15.6 | 0.8 |
| 0 2 2 | 3.2778 | 27.18 | 2 | 153.6 | 14.3 | 7.5 | 0.2 |
| 2 0 2 | 3.2277 | 27.61 | 2 | 108.2 | 6.9 | 6.9 | 0.1 |
| −2 2 2 | 3.2254 | 27.63 | 2 | 107.5 | 6.8 | 18.0 | 0.9 |
| 2 1 0 | 3.1841 | 28.00 | 2 | 26.0 | 0.4 | 51.9 | 7.4 |
| 2 −3 0 | 3.1683 | 28.14 | 2 | 13.4 | 0.1 | 56.4 | 8.7 |
| 2 1 −1 | 3.1275 | 28.52 | 2 | 57.2 | 1.8 | 75.8 | 15.4 |
| 2 −3 1 | 3.1098 | 28.68 | 2 | 69.0 | 2.6 | 80.8 | 17.2 |
| 2 1 1 | 3.0012 | 29.74 | 2 | 137.0 | 9.4 | 146.3 | 52.8 |
| −2 3 1 | 2.9903 | 29.86 | 2 | 121.2 | 7.3 | 137.7 | 46.5 |
| −2 1 3 | 2.9068 | 30.73 | 2 | 190.3 | 16.9 | 156.4 | 56.8 |
| 2 −1 3 | 2.9003 | 30.80 | 2 | 189.4 | 16.7 | 150.3 | 52.2 |
| 2 1 −2 | 2.8649 | 31.19 | 2 | 170.8 | 13.2 | 104.4 | 24.6 |
| 2 −3 2 | 2.8493 | 31.37 | 2 | 181.2 | 14.7 | 103.7 | 24.0 |
| 2 0 −3 | 2.8311 | 31.58 | 2 | 291.4 | 37.4 | 149.2 | 49.1 |
| 2 −2 3 | 2.8195 | 31.71 | 2 | 283.5 | 35.1 | 145.8 | 46.5 |
| 0 1 −4 | 2.7477 | 32.56 | 2 | 65.3 | 1.8 | 57.5 | 6.9 |
| 0 3 1 | 2.7469 | 32.57 | 2 | 26.8 | 0.3 | 75.0 | 11.7 |
| 0 3 −2 | 2.7002 | 33.15 | 2 | 248.8 | 24.5 | 121.4 | 29.7 |
| 0 2 3 | 2.6982 | 33.18 | 2 | 130.9 | 6.8 | 80.9 | 13.2 |
| −2 2 3 | 2.6902 | 33.28 | 2 | 345.6 | 46.9 | 126.8 | 32.2 |
| 2 0 3 | 2.6899 | 33.28 | 2 | 344.9 | 46.8 | 134.2 | 36.0 |
| 0 1 4 | 2.5848 | 34.68 | 2 | 134.1 | 6.5 | 90.7 | 15.2 |
| 0 3 2 | 2.4770 | 36.24 | 2 | 207.5 | 14.1 | 123.1 | 25.9 |
| 0 2 −4 | 2.4753 | 36.26 | 2 | 336.3 | 36.9 | 100.5 | 17.2 |
| 2 2 0 | 2.4694 | 36.35 | 2 | 251.3 | 20.5 | 104.3 | 18.5 |
| 2 2 −1 | 2.4585 | 36.52 | 2 | 358.8 | 41.3 | 109.4 | 20.2 |
| 2 −4 0 | 2.4583 | 36.52 | 2 | 259.2 | 21.6 | 114.6 | 22.1 |
| 2 −4 1 | 2.4463 | 36.71 | 2 | 365.8 | 42.4 | 104.6 | 18.3 |
| 0 3 −3 | 2.4205 | 37.11 | 2 | 204.9 | 13.0 | 113.6 | 21.1 |
| 2 0 −4 | 2.3669 | 37.99 | 2 | 137.2 | 5.5 | 48.7 | 3.7 |
| 2 2 1 | 2.3667 | 37.99 | 2 | 167.0 | 8.2 | 75.4 | 8.9 |
| 2 −2 4 | 2.3590 | 38.12 | 2 | 151.0 | 6.7 | 55.7 | 4.8 |
| −2 4 1 | 2.3581 | 38.13 | 2 | 143.0 | 6.0 | 71.2 | 7.9 |
| 2 2 −2 | 2.3384 | 38.47 | 2 | 143.6 | 5.9 | 41.4 | 2.6 |
| 2 1 3 | 2.3326 | 38.56 | 2 | 145.3 | 6.0 | 44.8 | 3.1 |
| −2 3 3 | 2.3298 | 38.61 | 2 | 134.0 | 5.1 | 47.0 | 3.4 |
| 4 −2 0 | 2.3150 | 38.87 | 2 | 598.1 | 100.0 | 257.8 | 100.0 |
| −2 2 4 | 2.2576 | 39.90 | 2 | 271.0 | 19.4 | 80.4 | 9.3 |
| 2 0 4 | 2.2563 | 39.92 | 2 | 271.7 | 19.5 | 71.2 | 7.3 |
| 0 2 4 | 2.2494 | 40.05 | 2 | 436.0 | 49.7 | 150.7 | 32.4 |
| 0 1 −5 | 2.2235 | 40.54 | 2 | 137.6 | 4.8 | 102.8 | 14.7 |
| 2 2 2 | 2.1871 | 41.25 | 2 | 312.7 | 24.0 | 60.0 | 4.9 |
| 0 4 −1 | 2.1858 | 41.27 | 2 | 206.5 | 10.4 | 81.7 | 9.0 |
| 0 4 0 | 2.1826 | 41.33 | 2 | 353.4 | 30.5 | 96.7 | 12.6 |
| −2 4 2 | 2.1812 | 41.36 | 2 | 323.2 | 25.4 | 62.0 | 5.2 |
| 2 2 −3 | 2.1501 | 41.99 | 2 | 219.3 | 11.3 | 57.1 | 4.3 |
| 2 −4 3 | 2.1401 | 42.19 | 2 | 215.4 | 10.8 | 57.5 | 4.3 |
| 0 2 −5 | 2.0812 | 43.45 | 2 | 265.7 | 15.4 | 109.3 | 14.8 |
| 4 0 −1 | 2.0345 | 44.50 | 2 | 221.9 | 10.2 | 38.8 | 1.8 |
| 4 −4 1 | 2.0248 | 44.72 | 2 | 193.4 | 7.6 | 31.9 | 1.2 |
| 2 0 −5 | 2.0071 | 45.14 | 2 | 293.3 | 17.2 | 47.9 | 2.6 |
| 2 −2 5 | 2.0016 | 45.27 | 2 | 298.7 | 17.7 | 48.1 | 2.7 |
| 4 0 1 | 1.9978 | 45.36 | 2 | 195.4 | 7.6 | 8.3 | 0.1 |
| −4 4 1 | 1.9913 | 45.51 | 2 | 218.3 | 9.4 | 6.3 | 0.0 |
| 0 4 −3 | 1.9762 | 45.88 | 2 | 201.7 | 7.8 | 8.4 | 0.1 |
| −4 2 3 | 1.9687 | 46.07 | 2 | 239.4 | 10.9 | 11.3 | 0.1 |
| 4 −2 3 | 1.9646 | 46.17 | 2 | 248.3 | 11.7 | 18.1 | 0.4 |
| 4 −4 2 | 1.9470 | 46.61 | 2 | 156.0 | 4.5 | 21.4 | 0.5 |
| 2 2 −4 | 1.9398 | 46.79 | 2 | 209.1 | 8.1 | 45.6 | 2.3 |
| 2 −4 4 | 1.9319 | 47.00 | 2 | 210.3 | 8.1 | 39.8 | 1.7 |
| 0 0 6 | 1.8638 | 48.82 | 2 | 250.0 | 10.5 | 34.2 | 1.2 |
| 0 1 −6 | 1.8631 | 48.84 | 2 | 183.6 | 5.6 | 106.7 | 11.5 |
| 0 4 3 | 1.8027 | 50.59 | 2 | 248.7 | 9.6 | 30.6 | 0.9 |
| 4 1 −2 | 1.7625 | 51.83 | 2 | 191.3 | 5.4 | 107.9 | 10.6 |
| −4 4 3 | 1.7557 | 52.05 | 2 | 109.8 | 1.7 | 74.9 | 5.1 |
| 4 −5 2 | 1.7526 | 52.15 | 2 | 167.1 | 4.0 | 100.5 | 9.1 |
| −4 3 4 | 1.7251 | 53.04 | 2 | 81.4 | 0.9 | 79.6 | 5.6 |
| 4 −1 4 | 1.7239 | 53.08 | 2 | 111.7 | 1.7 | 91.4 | 7.4 |
| 0 5 1 | 1.6982 | 53.95 | 2 | 109.0 | 1.6 | 86.2 | 6.4 |
| 4 0 −4 | 1.6949 | 54.06 | 2 | 265.7 | 9.4 | 85.0 | 6.2 |
| 4 1 2 | 1.6941 | 54.09 | 2 | 152.7 | 3.1 | 109.3 | 10.2 |
| −4 5 2 | 1.6886 | 54.28 | 2 | 157.2 | 3.3 | 111.7 | 10.6 |
| 4 −4 4 | 1.6867 | 54.35 | 2 | 259.1 | 8.8 | 91.1 | 7.0 |
| 4 1 −3 | 1.6778 | 54.66 | 2 | 157.4 | 3.2 | 97.0 | 7.9 |
| 4 −5 3 | 1.6683 | 55.00 | 2 | 142.0 | 2.6 | 103.6 | 8.9 |
| 0 2 6 | 1.6525 | 55.57 | 2 | 94.9 | 1.1 | 96.3 | 7.6 |
| 0 5 −3 | 1.6491 | 55.69 | 2 | 84.9 | 0.9 | 88.3 | 6.3 |
| 2 4 −1 | 1.6427 | 55.93 | 2 | 78.4 | 0.8 | 75.5 | 4.6 |
| 2 4 0 | 1.6364 | 56.16 | 2 | 29.5 | 0.1 | 84.4 | 5.7 |
| 2 −6 0 | 1.6311 | 56.36 | 2 | 36.4 | 0.2 | 86.2 | 5.9 |
| 4 0 4 | 1.6138 | 57.02 | 2 | 338.5 | 13.5 | 139.7 | 15.3 |
| −4 4 4 | 1.6127 | 57.06 | 2 | 344.0 | 13.9 | 127.1 | 12.7 |
| −4 1 5 | 1.6065 | 57.30 | 2 | 111.0 | 1.4 | 95.1 | 7.0 |
| 4 −3 5 | 1.6008 | 57.53 | 2 | 100.1 | 1.2 | 93.2 | 6.7 |
| 2 4 1 | 1.5967 | 57.69 | 2 | 220.3 | 5.6 | 25.5 | 0.5 |
| 4 2 −1 | 1.5936 | 57.81 | 2 | 177.4 | 3.6 | 78.4 | 4.7 |
| 4 2 0 | 1.5920 | 57.87 | 2 | 284.7 | 9.2 | 86.9 | 5.8 |
| −2 6 1 | 1.5920 | 57.87 | 2 | 215.1 | 5.3 | 27.9 | 0.6 |
| 2 2 5 | 1.5879 | 58.04 | 2 | 138.3 | 2.2 | 77.2 | 4.5 |
| 4 −6 1 | 1.5850 | 58.15 | 2 | 168.7 | 3.2 | 77.9 | 4.6 |
| 4 −6 0 | 1.5841 | 58.19 | 2 | 273.9 | 8.4 | 82.5 | 5.2 |
| 2 3 −5 | 1.5579 | 59.27 | 2 | 80.5 | 0.7 | 115.3 | 9.8 |
| 2 4 −3 | 1.5564 | 59.33 | 2 | 186.0 | 3.7 | 91.1 | 6.1 |
| 2 −5 5 | 1.5526 | 59.49 | 2 | 82.5 | 0.7 | 108.7 | 8.7 |
| 4 0 −5 | 1.5512 | 59.55 | 2 | 214.7 | 4.9 | 102.1 | 7.6 |
| 2 −6 3 | 1.5507 | 59.57 | 2 | 184.6 | 3.6 | 88.3 | 5.7 |
| 2 3 4 | 1.5461 | 59.76 | 2 | 62.6 | 0.4 | 123.3 | 11.1 |
| 4 −4 5 | 1.5443 | 59.84 | 2 | 221.3 | 5.2 | 100.0 | 7.3 |
| −2 5 4 | 1.5438 | 59.86 | 2 | 56.6 | 0.3 | 127.1 | 11.8 |
| 0 5 3 | 1.5210 | 60.85 | 2 | 86.6 | 0.8 | 91.6 | 6.0 |
| 2 0 −7 | 1.5150 | 61.12 | 2 | 129.8 | 1.7 | 110.2 | 8.6 |
| 2 −2 7 | 1.5120 | 61.25 | 2 | 132.1 | 1.7 | 112.0 | 8.8 |
| 0 4 −6 | 1.4971 | 61.93 | 2 | 226.0 | 5.0 | 84.8 | 5.0 |
| −2 2 7 | 1.4645 | 63.47 | 2 | 214.6 | 4.3 | 124.7 | 10.4 |
| 2 0 7 | 1.4633 | 63.53 | 2 | 220.5 | 4.5 | 123.9 | 10.2 |
| −4 1 6 | 1.4538 | 63.99 | 2 | 156.2 | 2.2 | 89.2 | 5.3 |
| 0 2 7 | 1.4518 | 64.09 | 2 | 278.7 | 7.0 | 74.7 | 3.7 |
| 4 −3 6 | 1.4491 | 64.22 | 2 | 128.2 | 1.5 | 90.9 | 5.4 |
| 2 4 3 | 1.4465 | 64.35 | 2 | 229.4 | 4.7 | 118.1 | 9.1 |
| 0 6 −2 | 1.4457 | 64.39 | 2 | 228.5 | 4.7 | 100.8 | 6.6 |
| −2 6 3 | 1.4436 | 64.50 | 2 | 227.0 | 4.6 | 107.4 | 7.5 |
| 6 −1 1 | 1.4383 | 64.76 | 2 | 87.4 | 0.7 | 123.5 | 9.9 |
| −6 5 1 | 1.4347 | 64.95 | 2 | 57.7 | 0.3 | 101.9 | 6.7 |
| −6 3 3 | 1.4271 | 65.33 | 2 | 111.9 | 1.1 | 132.3 | 11.2 |
| 6 −3 3 | 1.4248 | 65.45 | 2 | 103.8 | 0.9 | 115.1 | 8.5 |
| −6 2 3 | 1.4186 | 65.78 | 2 | 185.8 | 3.0 | 117.2 | 8.7 |
| 6 −4 3 | 1.4142 | 66.01 | 2 | 169.8 | 2.5 | 109.2 | 7.5 |
| −6 4 3 | 1.3985 | 66.85 | 2 | 214.3 | 3.8 | 89.3 | 4.9 |
| 6 −2 3 | 1.3983 | 66.85 | 2 | 217.4 | 3.9 | 108.5 | 7.3 |
| 2 4 −5 | 1.3880 | 67.42 | 2 | 256.8 | 5.4 | 97.7 | 5.9 |
| 2 −6 5 | 1.3835 | 67.67 | 2 | 259.0 | 5.4 | 101.6 | 6.3 |
| 6 0 −1 | 1.3647 | 68.73 | 2 | 229.2 | 4.1 | 94.1 | 5.3 |
| 6 −6 0 | 1.3607 | 68.96 | 2 | 179.4 | 2.5 | 107.8 | 6.9 |
| 6 −6 1 | 1.3584 | 69.09 | 2 | 241.8 | 4.5 | 80.7 | 3.9 |
| 2 0 −8 | 1.3443 | 69.92 | 2 | 264.1 | 5.3 | 115.9 | 7.8 |

## Limits

As a test, six supercells were drawn from the harmonic phonons' own distribution of displacements, with zero-point motion. This is the rms force that the harmonic constants miss in them, as a share of the whole, at the first of 100, 300 and 600 K where it passes 40%. The test's supercell is smaller than the phonons', and has harmonic constants of its own. A large share need not shift an element's mean frequency much.

| T (K) | All atoms of S943 | Cl | Mn | Co | Sr | Eu |
| --- | --- | --- | --- | --- | --- | --- |
| 300 | 36% | 34% | 40% | 36% | 40% | 43% |
| 600 | 52% | 50% | 65% | 50% | 54% | 52% |

Texture, absorption, anomalous scattering and diffuse scattering are left out. Each ordering is periodic, so lines that come only from its order would be weaker, broader or absent in a disordered sample. The neutron pattern is the nuclei's alone, with no magnetic lines. Neutrons are strongly absorbed by natural Eu, and that absorption is left out. In S943 52% of the rms force at 600 K isn't harmonic, so its values at that temperature and above are rough. For Eu in S943 43% of the rms force isn't harmonic at 300 K, so that element's motion is rough from there. No separate long-range electric term is added to the phonons, so the splitting of longitudinal from transverse optical modes is missing at Γ and rough near it. Fluorescence from Co and Mn would raise the background at this wavelength (copper Kα₁).


DFT did not finish relaxing S943, so its peaks' angles, and their shifts in the learned potential's cell, are for a cell that
  isn't at DFT's minimum.